# Work function: MgTiH2N, polymorph S1

The slabs' levels are VASP's, in r²SCAN+rVV10.

The nominal charges in MgTiH2N are Mg +2, Ti +3, H -1 and N -3.

## Set-up

The slabs are cut from polymorph S1, as DFT relaxed it. The slabs are those of the surface energies, with the same indices.

As it is calculated here, without spin or U, the crystal is a metal, so it has a work function and no band edges. That is the energy from the Fermi level to the vacuum just outside a face.

## The (001) face

The slab has 60 atoms in 1 repeat of the crystal, and as cut is 20.7 Å thick. No thicker one was run in DFT.

This is VASP's electrostatic energy of an electron, averaged over planes, on the slab's own zero. Each pair is a height above the slab's middle in Å and the energy in eV.

```
−17.18 7.661; −16.68 7.662; −16.18 7.663; −15.68 7.664; −15.18 7.666; −14.68 7.667; −14.18 7.668; −13.68 7.667; −13.18 7.665; −12.68 7.658; −12.18 7.635; −11.68 7.537; −11.18 7.105; −10.68 5.259; −10.18 0.853; −9.68 −2.630; −9.18 −3.526; −8.68 −0.294; −8.18 −5.590; −7.68 −6.502; −7.18 −10.381; −6.68 −14.418; −6.18 −5.363; −5.68 −9.776; −5.18 −4.456; −4.68 −12.008; −4.18 −12.981; −3.68 −3.083; −3.18 2.811; −2.68 0.889; −2.18 −2.438; −1.68 −4.303; −1.18 −3.294; −0.68 0.568; −0.18 4.670; 0.32 5.287; 0.82 2.448; 1.32 −1.008; 1.82 −4.089; 2.32 −2.814; 2.82 −1.739; 3.32 −8.666; 3.82 −5.282; 4.32 −14.741; 4.82 −10.349; 5.32 −7.460; 5.82 −8.232; 6.32 −7.439; 6.82 −15.096; 7.32 −7.828; 7.82 0.492; 8.32 1.983; 8.82 −2.688; 9.32 −5.403; 9.82 −4.427; 10.32 −1.003; 10.82 3.442; 11.32 5.377; 11.82 5.829; 12.32 5.924; 12.82 5.940; 13.32 5.939; 13.82 5.936; 14.32 5.932; 14.82 5.929; 15.32 5.926; 15.82 5.924; 16.32 5.922; 16.82 5.921; 17.32 5.920
```

The vacuum level, read 1.5 Å from the cell's edge, is 7.663 eV below the slab and 5.923 above it. It changes by 0.003 eV over the next 0.7 Å inward.

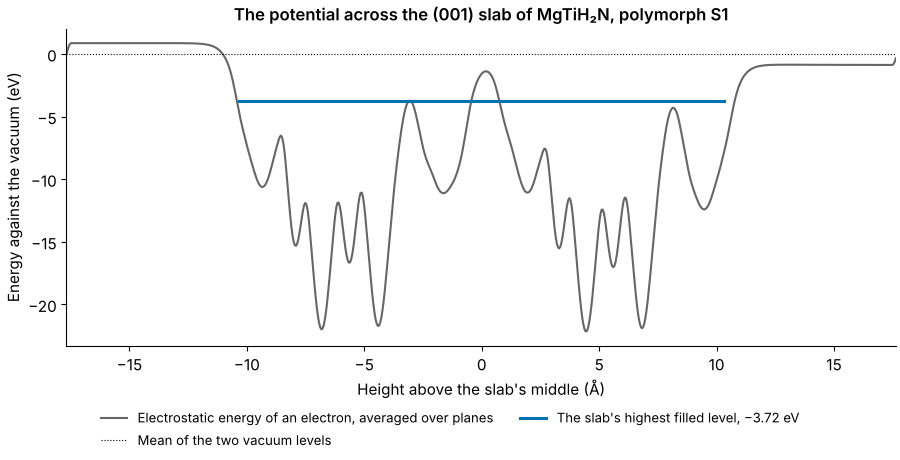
The potential across the (001) slab in r²SCAN+rVV10, with the slab's own highest filled level. The step at the cell's edge is the dipole correction.

At each point of the relaxation the driver returned the mean vacuum level and the Fermi level, in eV.

| Point | Vacuum | Fermi level | Difference |
| --- | --- | --- | --- |
| 1 | 6.774 | 3.115 | 3.659 |
| 2 | 6.793 | 3.108 | 3.685 |

```
 E-fermi :   3.1085     XC(G=0):  -7.5172     alpha+bet : -9.0819

 k-point     2 :       0.1429    0.0000    0.0000
  band No.  band energies     occupation 
    124       2.0153      2.00000
    125       2.9341      1.98633
    126       3.0736      1.37797
    127       3.1832      0.29052
    128       3.3004      0.00664
    129       3.6697      0.00000

 k-point    12 :       0.0000    0.2857    0.0000
  band No.  band energies     occupation 
    124       2.0769      2.00000
    125       2.7278      2.00000
    126       3.0237      1.76962
    127       3.1342      0.71579
    128       3.3543      0.00051
    129       3.5219      0.00000
```

The slab's highest filled level is 3.074 eV, so its work function is 4.59 and 2.85 eV below and above.

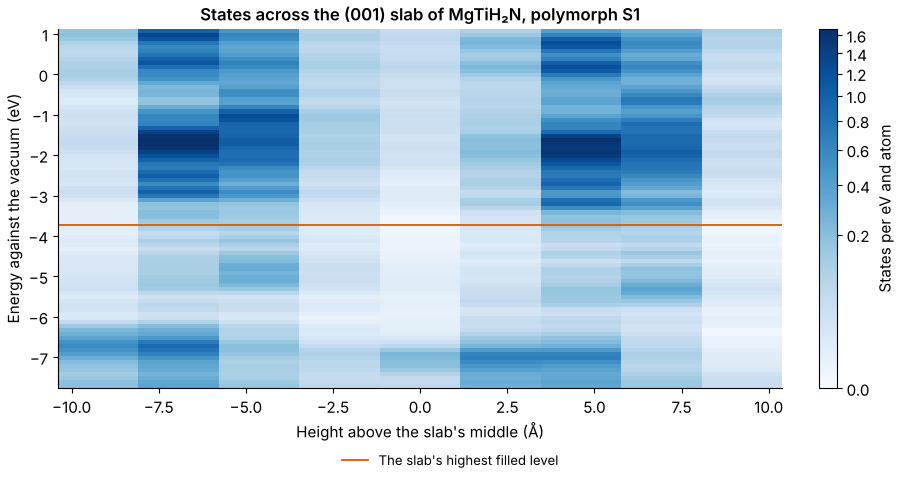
The density of states in slices across the (001) slab in r²SCAN+rVV10, counting only what lies within the atoms' spheres, with each atom shared between its two nearest slices. It comes from a 7×7×1 mesh with each level broadened by a Gaussian of 0.1 eV, so edges are blurred and a wide band can show false dips. The colour scale is stretched at its low end, so that faint states show.

## Result and limits

In r²SCAN+rVV10 the work function is 4.59 and 2.85 eV on the two sides of (001). The faces are clean and in vacuum. Water, adsorbates or another termination add dipoles, which would move these levels. Spin–orbit coupling is left out.
